# Polymorphs under pressure: LuGa2W3, polymorph S1

LuGa2W3 is treated as an alloy, with no charges.

## The polymorphs of LuGa2W3 under pressure

Pressure favours the denser polymorph, since its free energy rises at a rate equal to its volume. All are counted from S1, which has the lowest free energy at 300 K among those calculated in DFT, though it need not have the lowest static energy. To first order, one that lies ΔF above it and differs in volume by ΔV overtakes it at P = −ΔF/ΔV, where one GPa times one Å³ is 6.2415 meV. The static energy ΔE gives a second estimate, without vibrations or the orderings' entropy.

No new runs are needed for this. A static energy is that of the polymorph's lowest state, as it was relaxed for the ranking in r²SCAN+rVV10, with no spin–orbit coupling, and a volume is the mean over its states by their shares at 300 K. The free energies are those of the polymorphs' ranking, which adds the learned potential's harmonic vibrations and the orderings' entropy to DFT's energies. A relaxation settles a volume only roughly, so a ΔV within a chosen 0.5%, here 0.085 Å³/atom, is taken to leave the crossing unresolved.

| polymorph | volume (Å³/atom) | ΔV (Å³/atom) | ΔF at 300 K (meV/atom) | static ΔE (meV/atom) | crossing at 300 K (GPa) | static crossing (GPa) |
| --- | --- | --- | --- | --- | --- | --- |
| S1 | 17.092 | 0.000 | 0.00 | 0.00 | — | — |
| S2 | 17.094 | +0.002 | +1.29 | +1.10 | unresolved | unresolved |
| S3 | 17.096 | +0.004 | +3.44 | +4.25 | unresolved | unresolved |
| S4 | 17.079 | -0.013 | +3.66 | +4.37 | unresolved | unresolved |

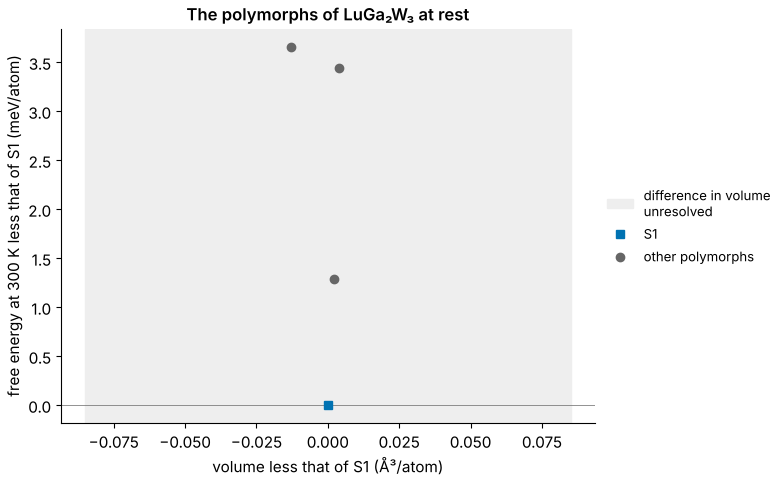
Each polymorph's free energy at 300 K against its static volume, both counted from those of S1. Pressure favours the points to the left.

First order neglects that two polymorphs may compress differently, so it holds only at a pressure that is small beside the bulk modulus. That of S1 is 172.7 GPa, and the order is followed to a fifth of it, 34.5 GPa. No polymorph that is more than 0.5% denser overtakes S1 at 300 K up to 34.5 GPa. Allowing for a volume that is up to 0.085 Å³/atom smaller than calculated, S2, S3 and S4 might overtake S1 below 34.5 GPa.

### Beyond first order

S1 and S2 have equations of state, so each one's static enthalpy is its energy at rest plus the integral of V over P along its fitted Birch–Murnaghan curve. Their energies were calculated again for those runs, for their main orderings, with their own k-meshes and in r²SCAN+rVV10, so the differences need not be those of the first table. VASP's energies of the unstrained cells, in eV, are:

```
S1, 24 atoms
   1 F= -.88055469E+03 E0= -.88055469E+03  d E =0.000000E+00
S2, 24 atoms
   1 F= -.88053618E+03 E0= -.88053618E+03  d E =0.000000E+00
```

With the fits, they give:

| polymorph | energy relative to S1 (meV/atom) | volume (Å³/atom) | K (GPa) | K′ | fitted up to (GPa) |
| --- | --- | --- | --- | --- | --- |
| S1 | 0.00 | 17.115 | 172.7 ± 0.6 | 4.68 | 6.98 |
| S2 | +0.77 | 17.106 | 171.0 ± 0.3 | 4.95 | 7.02 |

In meV per atom, the integrals and the enthalpies are:

|  | 0 GPa | 0.25 GPa | 0.5 GPa | 1 GPa | 2 GPa | 3 GPa | 5 GPa |
| --- | --- | --- | --- | --- | --- | --- | --- |
| integral for S1 | 0.0 | 26.7 | 53.3 | 106.5 | 212.4 | 317.8 | 526.8 |
| integral for S2 | 0.0 | 26.7 | 53.3 | 106.5 | 212.3 | 317.6 | 526.4 |
| enthalpy of S2 relative to S1 | 0.8 | 0.8 | 0.7 | 0.7 | 0.6 | 0.6 | 0.4 |

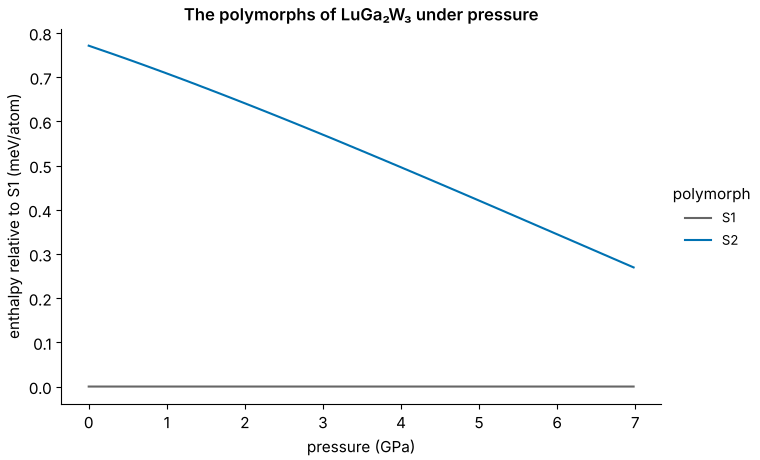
The static enthalpy of each polymorph that has an equation of state, relative to that of S1, up to the highest pressure that was fitted for both.

Without vibrations, S2 is above S1 at every pressure from 0 to 6.98 GPa. Its thermal term is its ΔF less the static difference between the two main orderings in the polymorphs' ranking, 1.29 − 1.10 = +0.19 meV per atom, which puts it at +0.96 at 300 K and no pressure. With that term held fixed, S2 is above S1 at every pressure from 0 to 6.98 GPa.

### How far to trust it

The thermal terms are the learned potential's and harmonic, which is poor for a polymorph with soft modes, and nothing here measures their error. The volumes are static ones at rest, so thermal expansion is left out. Only polymorphs that were calculated in DFT are compared, so a denser one that is high at rest would be missed, and so would decomposition into other compounds.
